# Local structure and the atoms' vibrations: MnAg2B12O21, polymorph S1

The nominal charges in MnAg2B12O21 are Mn +2, Ag +2, B +3 and O -2.

The phonons here are calculated in the learned interatomic potential that was used for the structure search.

Total scattering and X-ray absorption fine structure see distances between atoms, blurred by vibration. Neighbours tend to move together, so the blur is less than their separate motions would give. For two atoms joined by the unit vector d, the mean square relative displacement is σ² = d·U₁·d + d·U₂·d − 2⟨(d·u₁)(d·u₂)⟩, where U is an atom's own mean square displacement and the last term is summed over all the phonons with their phases.

## Polymorph S1

The phonons are the learned potential's, from a supercell of 3528 atoms and a mesh of 12×6×6 wave vectors. Distances are those of its static structure, with no thermal expansion.

### Near contacts

Each row is a set of contacts that symmetry makes equal, in the first shell of its two elements. Two elements are listed if their shortest distance is within 1.25 times the larger of their nearest-neighbour distances. A shell ends at the widest gap in their distances that begins within 1.35 times the shortest. σ² is in Å². The last column is the share of the two atoms' separate motion at 300 K that their moving together removes.

| Pair | Length (Å) | In the primitive cell | σ² at 20 K | σ² at 100 K | σ² at 200 K | σ² at 300 K | σ² at 450 K | σ² at 600 K | Correlation |
| --- | --- | --- | --- | --- | --- | --- | --- | --- | --- |
| B–O | 1.353 | 6 | 0.0020 | 0.0020 | 0.0020 | 0.0020 | 0.0021 | 0.0023 | 90% |
| B–O | 1.357 | 6 | 0.0019 | 0.0019 | 0.0020 | 0.0020 | 0.0021 | 0.0023 | 83% |
| B–O | 1.362 | 6 | 0.0020 | 0.0020 | 0.0021 | 0.0021 | 0.0022 | 0.0023 | 92% |
| B–O | 1.422 | 6 | 0.0024 | 0.0024 | 0.0025 | 0.0025 | 0.0027 | 0.0030 | 84% |
| B–O | 1.423 | 6 | 0.0024 | 0.0024 | 0.0025 | 0.0025 | 0.0027 | 0.0030 | 85% |
| B–O | 1.506 | 6 | 0.0032 | 0.0032 | 0.0033 | 0.0035 | 0.0039 | 0.0046 | 80% |
| B–O | 1.536 | 6 | 0.0036 | 0.0036 | 0.0037 | 0.0040 | 0.0047 | 0.0056 | 77% |
| Ag–B | 3.008 | 6 | 0.0036 | 0.0049 | 0.0074 | 0.0101 | 0.0145 | 0.0189 | 56% |
| Ag–B | 3.086 | 6 | 0.0040 | 0.0061 | 0.0098 | 0.0137 | 0.0198 | 0.0260 | 48% |
| Ag–B | 3.596 | 6 | 0.0048 | 0.0082 | 0.0138 | 0.0196 | 0.0286 | 0.0376 | 33% |
| Ag–B | 3.816 | 6 | 0.0050 | 0.0093 | 0.0159 | 0.0228 | 0.0334 | 0.0441 | 21% |
| Mn–O | 1.953 | 6 | 0.0028 | 0.0029 | 0.0032 | 0.0038 | 0.0049 | 0.0061 | 70% |
| Ag–O | 2.495 | 6 | 0.0044 | 0.0069 | 0.0113 | 0.0160 | 0.0234 | 0.0308 | 44% |
| Ag–O | 2.665 | 6 | 0.0047 | 0.0079 | 0.0133 | 0.0190 | 0.0279 | 0.0368 | 25% |
| Ag–O | 2.729 | 6 | 0.0071 | 0.0113 | 0.0191 | 0.0276 | 0.0407 | 0.0538 | 42% |

Where a shell is narrow, a measurement sees its thermal σ² and the static variance of its lengths added together. By kind, and split at any gap of over 0.2 Å, these are:

| Pair | Contacts in the primitive cell | Mean length (Å) | Static variance (Å²) | Thermal σ² at 20 K (Å²) | At 300 K | Range of lengths (Å) | Range of σ² at 300 K |
| --- | --- | --- | --- | --- | --- | --- | --- |
| B–O | 42 | 1.423 | 0.0047 | 0.0025 | 0.0027 | 1.353 to 1.536 | 0.0020 to 0.0040 |
| Ag–B from 3.01 Å | 12 | 3.047 | 0.0015 | 0.0038 | 0.0119 | 3.008 to 3.086 | 0.0101 to 0.0137 |
| Ag–B from 3.60 Å | 6 | 3.596 | 0.0000 | 0.0048 | 0.0196 | 3.596 to 3.596 | 0.0196 to 0.0196 |
| Ag–B from 3.82 Å | 6 | 3.816 | 0.0000 | 0.0050 | 0.0228 | 3.816 to 3.816 | 0.0228 to 0.0228 |
| Mn–O | 6 | 1.953 | 0.0000 | 0.0028 | 0.0038 | 1.953 to 1.953 | 0.0038 to 0.0038 |
| Ag–O | 18 | 2.630 | 0.0098 | 0.0054 | 0.0209 | 2.495 to 2.729 | 0.0160 to 0.0276 |

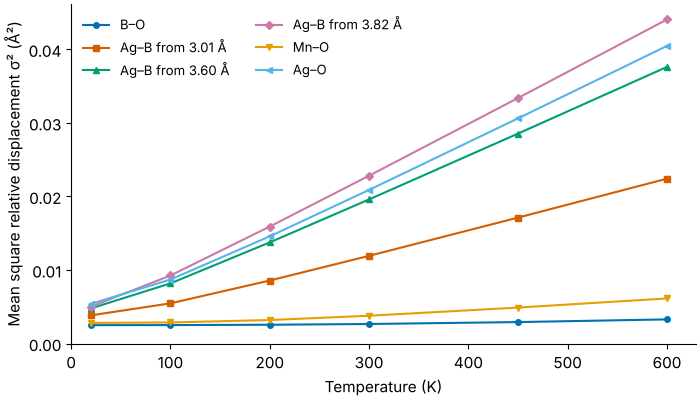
The mean σ² of each kind of near contact in S1. A stiff bond has a small value that rises slowly.

### Pair distribution

Every pair within 13.5 Å adds a Gaussian of variance σ² at its distance. With ρᵢⱼ(r) the pairs of two elements per Å and per atom, each counted from both of its atoms, ρ the atoms per Å³ and w an element's weight, G(r) = Σ wᵢ·wⱼ·ρᵢⱼ(r)/(⟨w⟩²·r) − 4πr·ρ. Here ρ = 1/10.052. For X-rays w is taken as the atomic number, and for neutrons it is the natural element's scattering length in pymatgen's table. That length is negative for Mn, whose pairs with the other elements give negative peaks. At 300 K, in 1/Å²:

| r (Å) | X-rays | neutrons |
| --- | --- | --- |
| 1.20 | −1.49 | −1.48 |
| 1.30 | −0.21 | 1.87 |
| 1.40 | 1.65 | 6.64 |
| 1.50 | −0.24 | 2.17 |
| 1.60 | −1.49 | −0.73 |
| 1.70 | −2.10 | −2.07 |
| 1.80 | −2.13 | −2.29 |
| 1.90 | −0.69 | −2.96 |
| 2.00 | −0.76 | −3.11 |
| 2.10 | −2.46 | −2.64 |
| 2.20 | −2.06 | −1.79 |
| 2.30 | 0.57 | 2.08 |
| 2.40 | 2.71 | 4.89 |
| 2.50 | 2.23 | 1.66 |
| 2.60 | 1.72 | −1.67 |
| 2.70 | 0.23 | −1.50 |
| 2.80 | −0.44 | −0.71 |
| 2.90 | −0.87 | −0.98 |
| 3.00 | −0.77 | −1.25 |
| 3.10 | −0.59 | 0.02 |
| 3.20 | −1.24 | 0.33 |
| 3.30 | −1.83 | −0.05 |
| 3.40 | −1.53 | −0.36 |
| 3.50 | −0.71 | −0.23 |
| 3.60 | −0.01 | 1.20 |
| 3.70 | 0.42 | 0.74 |
| 3.80 | −0.08 | 0.71 |
| 3.90 | 0.39 | 0.77 |
| 4.00 | 0.49 | 0.25 |
| 4.10 | −0.32 | 0.60 |
| 4.20 | −0.96 | 0.00 |
| 4.30 | −0.78 | −1.10 |
| 4.40 | −0.07 | −1.36 |
| 4.50 | 0.27 | −0.86 |
| 4.60 | 0.43 | −0.04 |
| 4.70 | 0.67 | 0.52 |
| 4.80 | 0.48 | −0.01 |
| 4.90 | 0.37 | 0.16 |
| 5.00 | 0.06 | −0.06 |
| 5.10 | 0.06 | −0.32 |
| 5.20 | 0.81 | 0.00 |
| 5.30 | 1.23 | 0.07 |
| 5.40 | 1.15 | 0.28 |
| 5.50 | 0.73 | 0.37 |
| 5.60 | 0.45 | 0.51 |
| 5.70 | 1.19 | 0.67 |
| 5.80 | 1.98 | 0.62 |
| 5.90 | 2.15 | 0.71 |
| 6.00 | 2.10 | 0.65 |
| 6.10 | 1.19 | 0.04 |
| 6.20 | −0.38 | 0.05 |
| 6.30 | −1.65 | 0.12 |
| 6.40 | −2.04 | −0.40 |
| 6.50 | −1.47 | −0.82 |
| 6.60 | −0.88 | −0.63 |
| 6.70 | −0.69 | 0.14 |
| 6.80 | −0.91 | 0.44 |
| 6.90 | −1.48 | 0.28 |
| 7.00 | −1.77 | −0.01 |
| 7.10 | −1.39 | −0.51 |
| 7.20 | −0.55 | −0.56 |
| 7.30 | 0.14 | 0.02 |
| 7.40 | 0.26 | 0.10 |
| 7.50 | 0.24 | −0.40 |
| 7.60 | 0.50 | −0.29 |
| 7.70 | 0.43 | 0.43 |
| 7.80 | −0.02 | 0.78 |
| 7.90 | −0.38 | 0.84 |
| 8.00 | −0.95 | 0.53 |

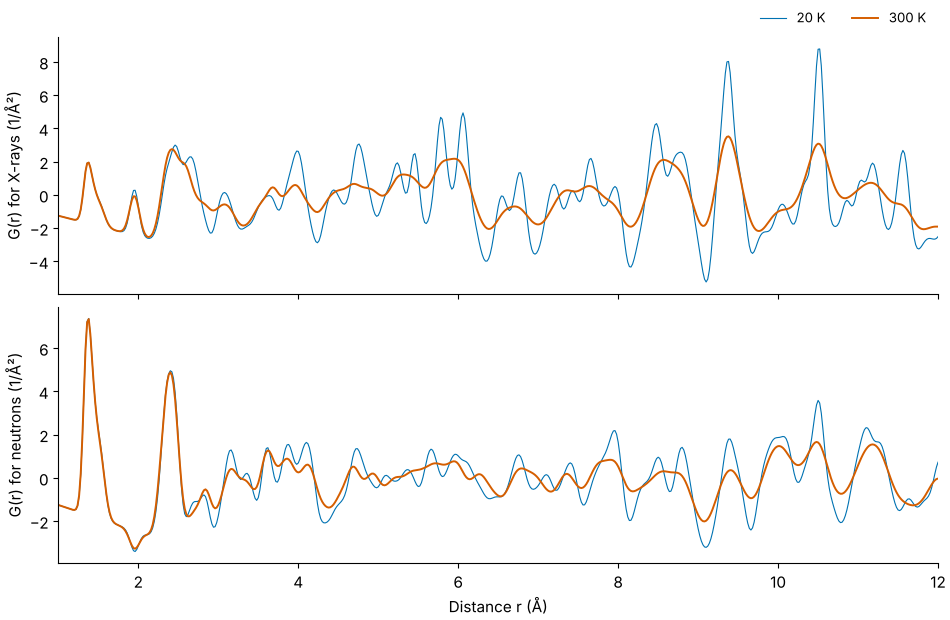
The reduced pair distribution function of S1 at 20 and 300 K, weighted for X-rays and for neutrons. The peaks' widths come from harmonic vibration alone, with no instrument's blur.

### Kinetic energies and isotopes

An atom's kinetic energy K is half of its share of every mode's energy, and its mean force constant is its mass times its mean square angular frequency. K exceeds the classical 3kT/2 by an amount that, when hot, goes as the force constant over the mass, so among one element's sites the stiffest draws the heavy isotopes most. Modes too soft to count elsewhere are given their classical energy here. For a nominal isotope one unit heavier than the element's mean mass m, whether or not it has one, ln β = (K/kT − 3/2)/(m + 1), to first order in the mass. For the first site below at 300 K that is (84.145/25.852 − 1.5)/(10.81 + 1) = 148.59×10⁻³. Between two phases at equilibrium the difference of their 1000 ln β is the vibrational part of the fractionation, per thousand. In the heaviest elements the nucleus's size matters more.

| Element | Atoms | Nearest neighbour (Å) | K at 20 K (meV) | K at 300 K | K at 600 K | Force constant (N/m) | 1000 ln β at 300 K | At 600 K |
| --- | --- | --- | --- | --- | --- | --- | --- | --- |
| B | 6 | 1.422 | 79.005 | 84.145 | 105.410 | 526 | 148.59 | 45.61 |
| B | 6 | 1.353 | 86.609 | 92.359 | 112.431 | 688 | 175.50 | 57.11 |
| O | 6 | 1.362 | 55.428 | 66.945 | 94.691 | 479 | 64.10 | 19.50 |
| O | 6 | 1.353 | 55.345 | 66.925 | 94.758 | 483 | 64.05 | 19.57 |
| O | 6 | 1.506 | 53.183 | 62.493 | 90.949 | 357 | 53.96 | 15.24 |
| O | 3 | 1.357 | 47.441 | 64.151 | 93.940 | 478 | 57.74 | 18.64 |
| Mn | 1 | 1.953 | 29.113 | 47.572 | 82.310 | 428 | 6.08 | 1.64 |
| Ag | 2 | 2.495 | 7.831 | 39.402 | 77.874 | 55 | 0.22 | 0.06 |

## Limits

As a test, six supercells were drawn from the harmonic phonons' own distribution of displacements, with zero-point motion. This is the rms force that the harmonic constants miss in them, as a share of the whole, at the first of 100, 300 and 600 K where it passes 40%. The test's supercell is smaller than the phonons', and has harmonic constants of its own. A large share need not shift an element's mean frequency much.

| T (K) | All atoms of S1 | B | O | Mn | Ag |
| --- | --- | --- | --- | --- | --- |
| 600 | 31% | 28% | 33% | 28% | 50% |

The motion is harmonic, so the peaks are symmetric. These values have no error bar of their own. With the force constants interpolated between the supercell's own wave vectors, S1 has imaginary modes down to 0.30i THz, which are left out of any sum that meets them. At q = (0, 1/2, 0) in the conventional cell's reciprocal axes, interpolation gives 0.21i THz, and a supercell that holds that wave vector gives 0.22i THz. So the potential has a weak instability there, and values that hang on the lowest modes are unsure. The potential has no spins, so magnetic order, its heat capacity and its coupling to the lattice are left out. For Ag in S1 50% of the rms force isn't harmonic at 600 K, so that element's motion is rough from there. No separate long-range electric term is added to the phonons, so the splitting of longitudinal from transverse optical modes is missing at Γ and rough near it. A shell ends at the widest gap in its distances that begins within 1.35 times the shortest. For loose contacts a small change of structure can move that end far, so their counts and means can't be compared between polymorphs. The Ag–B contacts stop at 3.816 Å, and the next is at 4.455 Å. Neutrons are strongly absorbed by natural B, and that absorption is left out.
